# Inelastic neutron scattering: Sn5PbCO4, polymorph S52

The nominal charges in Sn5PbCO4 are Sn +2, Pb +2, C -4 and O -2.

The phonons here are calculated in the learned interatomic potential that was used for the structure search.

A neutron that creates a phonon loses that phonon's energy, so the scattering at each momentum transfer Q maps the spectrum. For one mode of angular frequency ω and eigenvector e, the strength is |Σ b·exp(−Q·U·Q/2)·(Q·e)/√m|²·(n + 1)·ħ/(2ω). Σ runs over the primitive cell's N atoms, b is the natural element's coherent scattering length in pymatgen's table, U the atom's mean square displacement, m its mass and n the mode's occupation. The dynamical matrix is taken at Q with the atoms' positions in its phases, so e already holds the phase factor through which the atoms interfere. S(Q, E) is the sum of the strengths in an energy bin, averaged over the directions of Q, and divided by N and by the bin's width. Modes under 0.1 THz are left out.

## Polymorph S52

The phonons are the learned potential's, from a supercell of 2024 atoms. In each of 40 shells of Q, 0.25 1/Å thick, 100 vectors were drawn at random. The table gives S(Q, E) in thousandths of fm² per meV and atom, averaged over ranges of Q in 1/Å. Empty rows are skipped. Below the optical modes the scattering comes from few of the vectors, and is the least sure. Warming fills the low modes, but its thermal factor also weakens every one-phonon line, so the warm spectrum can lie under the cold one at high energies.

| Energy (meV) | 20 K, Q 0 to 2 | 20 K, Q 2 to 4 | 20 K, Q 4 to 6 | 20 K, Q 6 to 8 | 20 K, Q 8 to 10 | 300 K, Q 2 to 10 |
| --- | --- | --- | --- | --- | --- | --- |
| 0.0 to 2.6 | 3.9 | 55.1 | 137.4 | 230.6 | 336.7 | 616.9 |
| 2.6 to 5.2 | 9.4 | 93.8 | 248.0 | 465.5 | 682.6 | 787.4 |
| 5.2 to 7.8 | 7.6 | 60.0 | 153.3 | 285.1 | 414.6 | 350.5 |
| 7.8 to 10.4 | 5.4 | 38.1 | 95.2 | 173.7 | 249.7 | 170.8 |
| 10.4 to 13.0 | 5.6 | 35.4 | 87.8 | 154.9 | 218.8 | 119.9 |
| 13.0 to 15.6 | 4.7 | 24.7 | 60.4 | 110.7 | 155.2 | 75.5 |
| 15.6 to 18.2 | 5.5 | 29.3 | 71.6 | 126.0 | 175.2 | 82.4 |
| 18.2 to 20.8 | 3.2 | 18.4 | 44.6 | 81.8 | 110.6 | 49.2 |
| 20.8 to 23.4 | 1.9 | 11.0 | 32.1 | 56.0 | 73.2 | 31.8 |
| 23.4 to 26.0 | 2.2 | 9.8 | 30.2 | 54.4 | 74.3 | 30.0 |
| 26.0 to 28.6 | 1.6 | 9.0 | 25.4 | 42.0 | 58.8 | 22.5 |
| 28.6 to 31.2 | 1.4 | 7.4 | 20.5 | 34.7 | 46.1 | 17.1 |
| 31.2 to 33.8 | 1.5 | 8.0 | 22.8 | 40.8 | 53.8 | 19.4 |
| 33.8 to 36.4 | 1.6 | 7.7 | 21.0 | 36.5 | 47.9 | 17.2 |
| 36.4 to 39.0 | 1.5 | 9.2 | 23.4 | 41.2 | 58.1 | 19.4 |
| 39.0 to 41.6 | 0.3 | 1.6 | 4.2 | 5.9 | 8.4 | 2.9 |
| 41.6 to 44.2 | 0.4 | 2.3 | 7.0 | 11.0 | 17.0 | 5.6 |
| 49.4 to 52.0 | 0.3 | 2.0 | 5.6 | 9.7 | 14.2 | 4.4 |
| 57.2 to 59.8 | 0.4 | 1.7 | 4.9 | 8.4 | 11.3 | 3.6 |
| 59.8 to 62.4 | 0.2 | 1.7 | 4.5 | 7.8 | 11.9 | 3.5 |
| 65.0 to 67.6 | 0.2 | 1.3 | 3.4 | 5.3 | 7.4 | 2.4 |
| 67.6 to 70.2 | 0.3 | 1.8 | 4.9 | 8.3 | 11.4 | 3.6 |
| 70.2 to 72.8 | 0.0 | 0.2 | 0.5 | 0.9 | 1.2 | 0.4 |
| 75.4 to 78.0 | 0.4 | 1.4 | 3.6 | 6.5 | 10.0 | 2.8 |
| 80.6 to 83.2 | 0.3 | 1.2 | 5.7 | 8.1 | 10.9 | 2.8 |
| 83.2 to 85.8 | 0.3 | 1.7 | 6.3 | 10.1 | 13.3 | 3.7 |
| 85.8 to 88.4 | 0.4 | 1.6 | 8.0 | 12.0 | 16.0 | 4.4 |
| 88.4 to 91.0 | 0.4 | 1.6 | 7.7 | 12.1 | 15.4 | 4.3 |
| 91.0 to 93.6 | 0.2 | 0.8 | 3.7 | 5.9 | 8.0 | 2.1 |
| 93.6 to 96.2 | 0.2 | 0.7 | 3.8 | 5.6 | 7.6 | 2.0 |
| 101.4 to 104.0 | 0.1 | 3.2 | 9.6 | 14.8 | 22.8 | 6.0 |
| 104.0 to 106.6 | 0.1 | 3.2 | 9.3 | 15.3 | 23.3 | 6.2 |
| 130.0 to 132.6 | 0.2 | 0.7 | 2.4 | 4.3 | 5.2 | 1.5 |
| 132.6 to 135.2 | 0.5 | 1.3 | 4.9 | 7.7 | 10.4 | 2.8 |
| 135.2 to 137.8 | 0.2 | 0.7 | 2.3 | 4.1 | 5.0 | 1.4 |
| 166.4 to 169.0 | 0.1 | 1.6 | 2.3 | 5.0 | 7.7 | 2.1 |
| 169.0 to 171.6 | 0.1 | 1.8 | 2.5 | 5.3 | 9.0 | 2.4 |
| 171.6 to 174.2 | 0.1 | 1.4 | 2.2 | 4.5 | 7.2 | 2.0 |
| 174.2 to 176.8 | 0.1 | 1.4 | 1.8 | 4.2 | 7.0 | 1.9 |
| 176.8 to 179.4 | 0.1 | 1.4 | 1.9 | 3.9 | 6.8 | 1.7 |
| 179.4 to 182.0 | 0.0 | 0.2 | 0.2 | 0.6 | 0.9 | 0.2 |
| 184.6 to 187.2 | 0.2 | 3.1 | 4.0 | 8.1 | 15.5 | 3.7 |
| 189.8 to 192.4 | 0.1 | 1.3 | 1.7 | 3.7 | 6.2 | 1.5 |
| 192.4 to 195.0 | 0.0 | 0.2 | 0.2 | 0.4 | 0.6 | 0.2 |

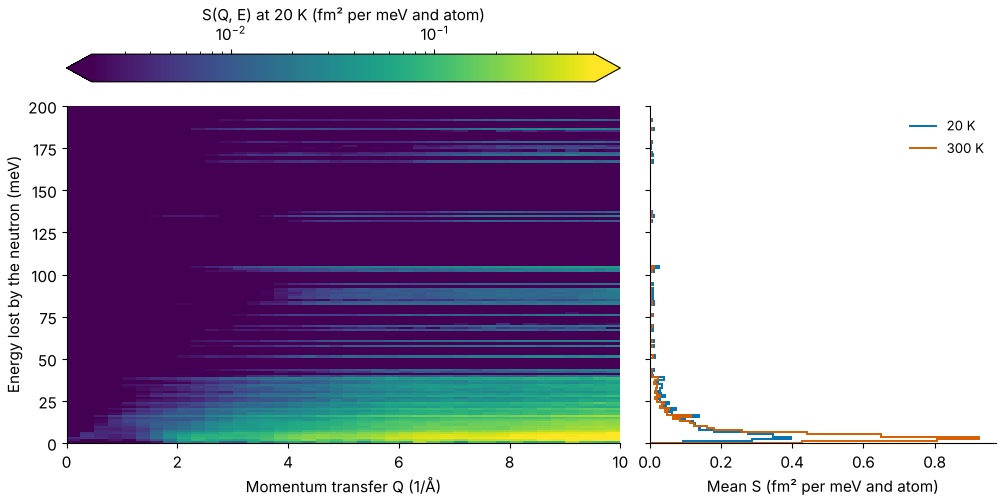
The coherent one-phonon scattering by a powder of S52 at 20 K (left, on a logarithmic scale), and its mean over Q from 2 to 10 1/Å at two temperatures (right). The speckle comes from sampling 100 vectors in each shell of Q.

These are the peaks of the mean spectrum at 20 K. A peak is a bin, 1.30 meV wide, that stands over three combined standard errors above the dip between it and any higher one. The search starts after the first bin that lies wholly above 0.1 THz, and at most the ten highest are listed.

| Energy (meV) | THz | S (fm² per meV and atom) | Standard error of S over ten batches of directions |
| --- | --- | --- | --- |
| 3.3 | 0.79 | 0.3980 | ±0.0026 |
| 16.3 | 3.93 | 0.1390 | ±0.0014 |
| 20.2 | 4.87 | 0.0726 | ±0.0008 |
| 24.1 | 5.82 | 0.0552 | ±0.0007 |
| 28.0 | 6.76 | 0.0440 | ±0.0010 |
| 34.5 | 8.33 | 0.0351 | ±0.0004 |
| 38.4 | 9.27 | 0.0415 | ±0.0007 |
| 51.4 | 12.42 | 0.0157 | ±0.0004 |
| 104.7 | 25.31 | 0.0255 | ±0.0004 |
| 186.6 | 45.12 | 0.0133 | ±0.0003 |

## Limits

As a test, six supercells were drawn from the harmonic phonons' own distribution of displacements, with zero-point motion. This is the rms force that the harmonic constants miss in them, as a share of the whole, at the first of 100, 300 and 600 K where it passes 40%. The test's supercell is smaller than the phonons', and has harmonic constants of its own. A large share need not shift an element's mean frequency much.

| T (K) | All atoms of S52 | C | O | Sn | Pb |
| --- | --- | --- | --- | --- | --- |
| 300 | 32% | 25% | 35% | 39% | 42% |
| 600 | 51% | 33% | 56% | 57% | 59% |

The bars cover the sampling alone. Incoherent scattering, absorption, scattering by several phonons and the modes' widths are left out, as is which Q and E an instrument can reach. In S52 51% of the rms force at 600 K isn't harmonic, so its values at that temperature and above are rough. For Pb in S52 42% of the rms force isn't harmonic at 300 K, so that element's motion is rough from there. No separate long-range electric term is added to the phonons, so the splitting of longitudinal from transverse optical modes is missing at Γ and rough near it.
